# Powder patterns and thermal motion: Si4SnPbO12, polymorph F1

DFT here is VASP in r²SCAN+rVV10.

The nominal charges in Si4SnPbO12 are Si +4, Sn +4, Pb +4 and O -2.

The phonons here are calculated in the learned interatomic potential that was used for the structure search.

A powder pattern is how a laboratory would recognise the phase. The lines' places follow from the cell by Bragg's law, λ = 2d sin θ, and their strengths from the structure factor F = Σ f·exp(−2π² g·U·g)·exp(2πi g·r), summed over the atoms. Here g is the reciprocal vector of length 1/d, r an atom's place, U its tensor of mean square displacements, and f its scattering strength. For X-rays f starts at the atomic number and falls with sin θ/λ, and for neutrons it's a fixed length, which doesn't grow with the atomic number. Both come from standard tables for neutral, natural atoms. The wavelength is set to λ = 1.5406 Å (copper Kα₁) throughout.

Polymorph F1's values are those of ordering F1-1 (P-31m, 18 atoms) alone. It stands for 100% of the weight at 300 K, which is its own and that of any other orderings that weren't calculated and are assigned to it. It is periodic, so disorder among the sites isn't included.

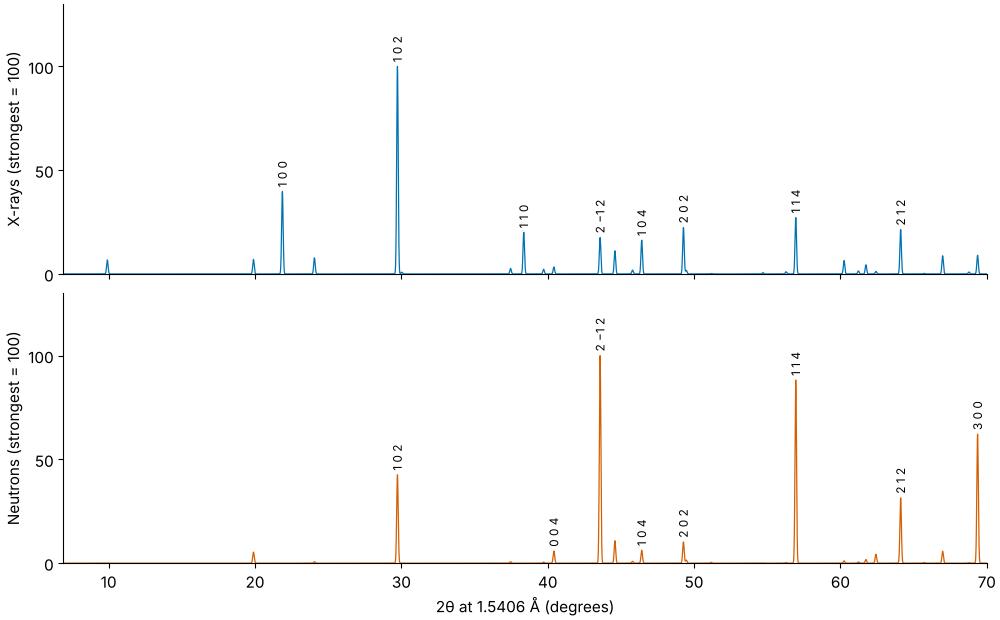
The calculated powder pattern of F1, for X-rays (top) and neutrons (bottom). Lines are given a full width of 0.12°, and some strong peaks are labelled, in the conventional cell of F1, by the reflection that adds the most at their top.

## Polymorph F1

DFT's static cell, in P-31m, has a = 4.675, b = 4.675 and c = 8.890 Å, with α = 90.0°, β = 90.0° and γ = 120.0°. The thermal strain comes from the learned potential's phonons in twelve strained cells. To first order it is the elastic compliance times Σ E·γ/V, where E is a mode's energy with its zero-point part, γ its Grüneisen tensor and V the volume. At 300 K that gives 0.30%, 0.30% and 0.33% along a, b and c. The cell then has a = 4.689, b = 4.689 and c = 8.919 Å, with α = 90.0°, β = 90.0° and γ = 120.0°, which is 0.9% larger in volume. The fractional coordinates are left as DFT's.

### Thermal motion

An atom of mass m has U = Σ E·e·e*/(m·ω²), averaged over the mesh's wave vectors and summed over the branches, where E is a mode's energy with its zero-point part and e the atom's part of its eigenvector. These come from the learned potential's harmonic phonons, on a mesh of 12×12×6. A finite mesh misses a little of the longest waves' motion. At 300 K the distinct sites have the following, in Å², with B = 8π²U for the mean.

| Element and Wyckoff letter | x | y | z | Least U | Middle | Greatest | Mean U | B |
| --- | --- | --- | --- | --- | --- | --- | --- | --- |
| O k | 0.3612 | 0.3612 | 0.8633 | 0.0027 | 0.0029 | 0.0046 | 0.0034 | 0.27 |
| O k | 0.6248 | 0.0000 | 0.3541 | 0.0028 | 0.0029 | 0.0049 | 0.0035 | 0.28 |
| Si h | 0.6667 | 0.3333 | 0.7552 | 0.0024 | 0.0024 | 0.0029 | 0.0025 | 0.20 |
| Sn a | 0.0000 | 0.0000 | 0.0000 | 0.0020 | 0.0024 | 0.0024 | 0.0022 | 0.18 |
| Pb b | 0.0000 | 0.0000 | 0.5000 | 0.0022 | 0.0027 | 0.0027 | 0.0025 | 0.20 |

| T (K) | Mean U of O | Mean U of Si | Mean U of Sn | Mean U of Pb |
| --- | --- | --- | --- | --- |
| 0 | 0.0022 | 0.0014 | 0.0008 | 0.0006 |
| 100 | 0.0024 | 0.0016 | 0.0010 | 0.0010 |
| 200 | 0.0028 | 0.0020 | 0.0016 | 0.0017 |
| 300 | 0.0035 | 0.0025 | 0.0022 | 0.0025 |
| 400 | 0.0042 | 0.0031 | 0.0029 | 0.0033 |
| 600 | 0.0058 | 0.0044 | 0.0043 | 0.0049 |
| 900 | 0.0084 | 0.0065 | 0.0065 | 0.0073 |

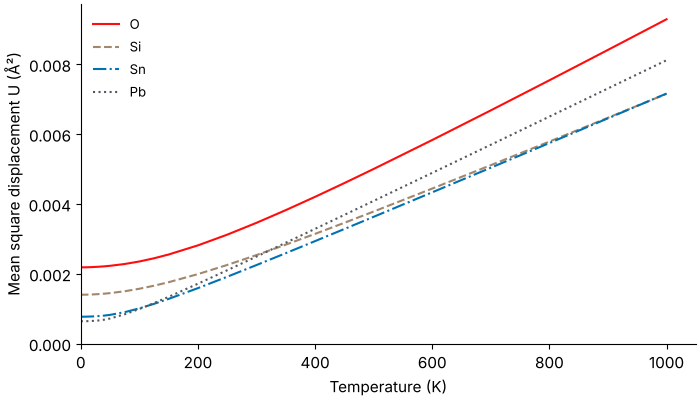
The harmonic mean square displacement along one direction in F1, averaged over directions and over each element's atoms. What remains at 0 K is zero-point motion.

### The strongest X-ray line, worked through

For 1 0 2, d = 3.0026 Å, so 2θ = 29.73° and sin θ/λ = 0.1665 per Å. Each element's sum is over its atoms in the calculated cell of 18, and holds their phases and thermal factors.

| Element | f (electrons) | Sum, real part | Imaginary part |
| --- | --- | --- | --- |
| O | 6.19 | 0.286 | 0.000 |
| Si | 10.37 | 1.984 | 0.000 |
| Sn | 42.30 | 0.995 | 0.000 |
| Pb | 72.25 | 0.995 | 0.000 |

Adding f times each sum gives |F| = 136.3 electrons. The line's strength is |F|² times the number of equivalent reflections, 12, times the Lorentz and polarisation factor (1 + cos²2θ)/(sin²θ·cos θ) = 27.6. Neutrons have the same form without the factor 1 + cos²2θ.

### Lines

From 2θ = 3.1° to 70°, 27 distinct reflections reach 1% of the strongest for X-rays or for neutrons. Reflections that overlap are listed apart.

| h k l | d (Å) | 2θ (°) | Equivalents | X-ray F (electrons) | X-ray strength (strongest = 100) | Neutron F (fm) | Neutron strength (strongest = 100) |
| --- | --- | --- | --- | --- | --- | --- | --- |
| 0 0 1 | 8.9192 | 9.91 | 2 | 27.9 | 6.7 | 1.1 | 0.1 |
| 0 0 2 | 4.4596 | 19.89 | 2 | 58.0 | 7.0 | 15.0 | 7.4 |
| 1 0 0 | 4.0609 | 21.87 | 6 | 87.9 | 39.7 | 0.8 | 0.1 |
| 1 0 1 | 3.6959 | 24.06 | 12 | 30.4 | 7.8 | 2.7 | 1.0 |
| 1 0 2 | 3.0026 | 29.73 | 12 | 136.3 | 100.0 | 25.4 | 58.9 |
| 1 0 3 | 2.3989 | 37.46 | 12 | 28.4 | 2.6 | 4.0 | 0.9 |
| 1 1 0 | 2.3446 | 38.36 | 6 | 113.7 | 20.0 | 1.0 | 0.0 |
| 2 −1 1 | 2.2675 | 39.72 | 6 | 28.3 | 1.1 | 3.8 | 0.4 |
| 1 1 1 | 2.2675 | 39.72 | 6 | 28.1 | 1.1 | 3.6 | 0.3 |
| 0 0 4 | 2.2298 | 40.42 | 2 | 85.6 | 3.4 | 30.7 | 8.1 |
| 2 −1 2 | 2.0752 | 43.58 | 6 | 120.2 | 16.8 | 60.8 | 83.6 |
| 1 1 2 | 2.0752 | 43.58 | 6 | 26.3 | 0.8 | 49.3 | 55.0 |
| 2 0 0 | 2.0305 | 44.59 | 6 | 100.5 | 11.2 | 26.3 | 15.0 |
| 2 0 1 | 1.9798 | 45.79 | 12 | 29.8 | 1.9 | 5.5 | 1.2 |
| 1 0 4 | 1.9545 | 46.42 | 12 | 89.8 | 16.3 | 14.6 | 8.6 |
| 2 0 2 | 1.8479 | 49.27 | 12 | 112.7 | 22.4 | 19.7 | 14.2 |
| 1 1 3 | 1.8410 | 49.47 | 6 | 34.9 | 1.1 | 10.5 | 2.0 |
| 1 0 5 | 1.6332 | 56.28 | 12 | 28.4 | 1.1 | 3.7 | 0.4 |
| 2 −1 4 | 1.6158 | 56.95 | 6 | 130.5 | 10.8 | 39.1 | 22.1 |
| 1 1 4 | 1.6158 | 56.95 | 6 | 160.6 | 16.3 | 83.1 | 100.0 |
| 2 1 0 | 1.5349 | 60.25 | 12 | 76.1 | 6.5 | 7.6 | 1.5 |
| 2 0 4 | 1.5013 | 61.74 | 12 | 64.5 | 4.4 | 9.8 | 2.4 |
| 0 0 6 | 1.4865 | 62.42 | 2 | 84.4 | 1.2 | 37.7 | 6.0 |
| 3 −1 2 | 1.4513 | 64.11 | 12 | 92.5 | 8.3 | 4.4 | 0.5 |
| 2 1 2 | 1.4513 | 64.11 | 12 | 115.6 | 13.0 | 42.2 | 43.1 |
| 1 0 6 | 1.3959 | 66.98 | 12 | 99.5 | 8.8 | 18.7 | 8.0 |
| 3 0 0 | 1.3536 | 69.37 | 6 | 147.7 | 9.0 | 89.0 | 86.0 |

## Limits

Texture, absorption, anomalous scattering and diffuse scattering are left out. Each ordering is periodic, so lines that come only from its order would be weaker, broader or absent in a disordered sample. With the force constants interpolated between the supercell's own wave vectors, F1 has imaginary modes down to 0.19i THz, which are left out of any sum that meets them. At q = (0, 0, −1/9) in the conventional cell's reciprocal axes, interpolation gives 0.19i THz, and a supercell that holds that wave vector gives 0.61 THz. So that mode is an artefact of the interpolation. No separate long-range electric term is added to the phonons, so the splitting of longitudinal from transverse optical modes is missing at Γ and rough near it.
